# Growing a film: the amorphous limit and substrates: Mn3Sn2SO9, polymorph S1

The nominal charges in Mn3Sn2SO9 are Mn +4, Sn +4, S -2 and O -2.

Five copies of S1, of 120 atoms each, were melted in the learned potential at 3200 K, which is superheated and no melting point, and held there for 8 ps. Each liquid was relaxed as it stood, and also cooled from 2400 to 640 K at 55 K/ps and then relaxed.

To melt it, the crystal was expanded and heated in steps. The slowest element's mean square displacement in each step, as the median of the five, and then in each held liquid over its second half:
```
1200 K  0.30 Å²
1600 K  0.51 Å²
2000 K  0.72 Å²
2500 K  2.36 Å²
3200 K  9.70 Å²
in the liquids: 10.1 15.2 9.5 9.0 14.4 Å²
```

Energies in meV/atom at 0 K. Strongest Bragg peak (S1 has 0.70; above 0.5 not counted as a glass). Share of the nominal anions bonded to another one.
```
melt  quench   E - E(S1)  V/V(S1)  Bragg peak  paired anions
   1  at once     +184.8     1.13        0.12           0.42
   2  at once     +181.7     1.09        0.13           0.42
   3  at once     +155.1     1.11        0.15           0.45
   4  at once     +175.4     1.12        0.12           0.45
   5  at once     +178.4     1.13        0.15           0.42
   1  cooled      +123.8     1.13        0.16           0.45
   2  cooled      +119.4     1.08        0.27           0.44
   3  cooled      +121.9     1.12        0.14           0.44
   4  cooled      +115.7     1.14        0.15           0.46
   5  cooled      +101.9     1.11        0.12           0.44
at once: 5 glasses, lowest +155.1, mean +175.1, standard deviation 11.7
cooled: 5 glasses, lowest +101.9, mean +116.5, standard deviation 8.7
```

The samples are small and were cooled in picoseconds, so a real amorphous film would lie lower, and the limit is an upper bound. The standard deviation is between melts, and leaves out the error of the potential. Only lattices were compared, with nothing calculated of the interface or of reactions at it. Matches in large cells often arise by chance.

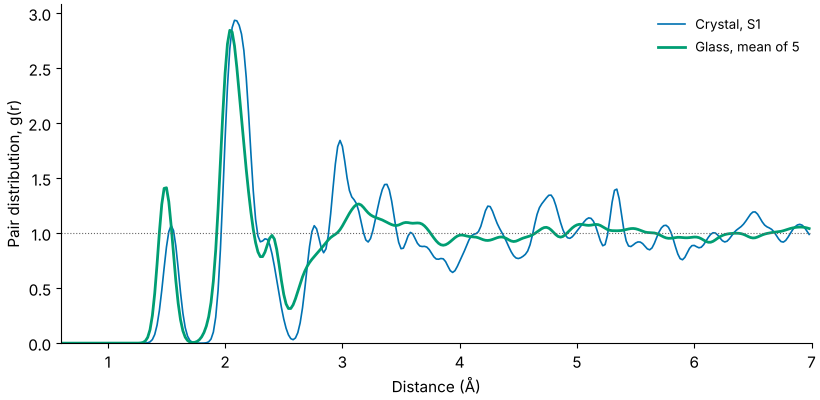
The pair distribution of all atoms in S1 and in the cooled glasses, broadened by 0.05 Å.

Each close polymorph's matches follow. Planes are indexed in the conventional cell on the first line, and a positive strain stretches the film.

```
S1: C2, a b c 16.096 5.346 8.696, angles 90.0 97.5 90.0, from DFT
substrate  face        film plane  cells, film:substrate  area (Å²)  film's strains (%)
CaF2       (0 0 1)     (0 0 1)                       1:3       43.9  +1.24 +0.88
Si         (0 0 1)     (0 0 1)                       1:3       44.3  +1.65 +1.29
GaP        (0 0 1)     (0 0 1)                       1:3       44.4  +1.73 +1.37
AlN        (0 0 0 1)   (2 0 -1)                      1:7       58.3  +0.48 -1.76
SiC        (0 0 0 1)   (2 0 -1)                      1:7       57.3  -0.41 -2.63
ZnO        (0 0 0 1)   (1 1 0)                       1:8       72.3  +1.00 -2.15
substrates that match: 9 of 29, the first 6 shown
```

```
S21: P1, a b c 5.504 6.111 11.386, angles 90.0 89.2 90.0, from DFT
substrate  face        film plane  cells, film:substrate  area (Å²)  film's strains (%)
AlN        (0 0 0 1)   (0 0 1)                       1:4       33.3  +1.51 -2.40
Si         (1 1 0)     (0 1 0)                       1:3       62.6  +1.44 -1.43
GaP        (1 1 0)     (0 1 0)                       1:3       62.8  +1.52 -1.35
CaF2       (1 1 0)     (0 1 0)                       1:3       62.1  +1.03 -1.83
ZnO        (0 0 0 1)   (0 1 1)                       1:8       72.3  +1.87 -0.15
KTaO3      (1 1 0)     (0 0 1)                       2:3       67.3  +2.31 -2.25
substrates that match: 13 of 29, the first 6 shown
```

```
S2: P1, a b c 5.334 8.136 8.766, angles 86.4 89.8 77.9, from DFT
substrate  face        film plane  cells, film:substrate  area (Å²)  film's strains (%)
TiO2       (1 1 0)     (1 1 0)                       1:4       76.5  +1.93 -1.89
MgF2       (1 1 0)     (1 1 0)                       1:4       78.8  +2.21 +0.72
Ge         (1 1 1)     (0 0 1)                       2:6       83.1  +0.12 -2.25
GaAs       (1 1 1)     (0 0 1)                       2:6       82.9  +0.04 -2.33
substrates that match: 4 of 29
```

```
S3: P1, a b c 5.301 5.371 8.698, angles 89.2 72.6 60.7, from DFT
substrate  face        film plane  cells, film:substrate  area (Å²)  film's strains (%)
LaAlO3     (0 0 0 1)   (0 0 1)                       1:1       24.8  +0.96 -1.03
AlN        (0 0 0 1)   (0 0 1)                       1:3       25.0  +1.35 -0.65
SiC        (0 0 0 1)   (0 0 1)                       1:3       24.5  +0.45 -1.53
CaF2       (0 0 1)     (0 1 0)                       1:3       43.9  +2.12 -2.17
Si         (0 0 1)     (0 1 0)                       1:3       44.3  +2.53 -1.77
GaP        (0 0 1)     (0 1 0)                       1:3       44.4  +2.61 -1.69
substrates that match: 10 of 29, the first 6 shown
```

```
S4: P1, a b c 5.364 8.705 16.097, angles 94.2 92.7 90.3, from DFT
substrate  face        film plane  cells, film:substrate  area (Å²)  film's strains (%)
LaAlO3     (0 1 -1 2)  (0 1 0)                       1:3       85.8  +2.10 -2.61
AlN        (0 0 0 1)   (0 1 1)                      1:12      100.0  +1.50 -2.56
substrates that match: 2 of 29
```

```
S5: P1, a b c 8.450 8.725 10.662, angles 90.8 107.7 96.0, from DFT
substrate  face        film plane  cells, film:substrate  area (Å²)  film's strains (%)
CaF2       (0 0 1)     (0 1 0)                       1:6       87.9  +1.88 +0.52
Si         (0 0 1)     (0 1 0)                       1:6       88.6  +2.29 +0.93
GaP        (0 0 1)     (0 1 0)                       1:6       88.8  +2.38 +1.01
LiF        (0 0 1)     (1 0 -1)                     1:13      102.8  +2.53 +1.11
ZnO        (0 0 0 1)   (1 0 -1)                     1:11       99.4  +2.97 -2.63
substrates that match: 5 of 29
```

```
S7: P1, a b c 5.312 5.391 24.303, angles 93.6 91.2 119.4, from DFT
substrate  face        film plane  cells, film:substrate  area (Å²)  film's strains (%)
AlN        (0 0 0 1)   (0 0 1)                       1:3       25.0  +1.13 -0.99
LaAlO3     (0 0 0 1)   (0 0 1)                       1:1       24.8  +0.74 -1.37
SiC        (0 0 0 1)   (0 0 1)                       1:3       24.5  +0.23 -1.87
substrates that match: 3 of 29
```

```
S9: P1, a b c 5.342 5.371 24.300, angles 89.8 87.0 60.4, from DFT
substrate  face        film plane  cells, film:substrate  area (Å²)  film's strains (%)
AlN        (0 0 0 1)   (0 0 1)                       1:3       25.0  +0.59 -0.38
LaAlO3     (0 0 0 1)   (0 0 1)                       1:1       24.8  +0.21 -0.76
SiC        (0 0 0 1)   (0 0 1)                       1:3       24.5  -0.30 -1.26
substrates that match: 3 of 29
```

```
S8: P1, a b c 5.313 5.370 24.272, angles 83.7 89.0 60.5, from DFT
substrate  face        film plane  cells, film:substrate  area (Å²)  film's strains (%)
LaAlO3     (0 0 0 1)   (0 0 1)                       1:1       24.8  +0.72 -0.83
AlN        (0 0 0 1)   (0 0 1)                       1:3       25.0  +1.11 -0.44
SiC        (0 0 0 1)   (0 0 1)                       1:3       24.5  +0.21 -1.33
substrates that match: 3 of 29
```

```
S6: P1, a b c 5.310 11.917 13.488, angles 94.8 101.2 102.4, from DFT
substrate  face        film plane  cells, film:substrate  area (Å²)  film's strains (%)
CaF2       (0 0 1)     (0 1 0)                       1:5       73.2  +2.31 +1.91
LaAlO3     (0 1 -1 2)  (0 1 -1)                      1:3       85.8  +0.66 -2.36
Si         (0 0 1)     (0 1 -1)                      1:6       88.6  +2.40 -0.84
GaP        (0 0 1)     (0 1 -1)                      1:6       88.8  +2.49 -0.76
AlN        (0 0 0 1)   (0 1 1)                      1:12      100.0  +1.19 -0.67
SiC        (0 0 0 1)   (0 1 1)                      1:12       98.2  +0.29 -1.55
substrates that match: 6 of 29
```

```
S35: P1, a b c 5.331 5.344 8.784, angles 75.6 76.2 60.6, from the potential
substrate  face        film plane  cells, film:substrate  area (Å²)  film's strains (%)
LaAlO3     (0 0 0 1)   (0 0 1)                       1:1       24.7  +0.41 -0.90
AlN        (0 0 0 1)   (0 0 1)                       1:3       25.0  +1.01 -0.32
SiC        (0 0 0 1)   (0 0 1)                       1:3       24.5  +0.01 -1.30
Al2O3      (0 1 -1 2)  (0 1 1)                       2:4       97.0  +1.07 -0.73
MgO        (1 1 1)     (1 0 0)                      2:12       91.0  +1.74 -1.66
substrates that match: 5 of 29
```

Those substrates' conventional cells, in Å, as relaxed in r²SCAN+rVV10:
```
CaF2     Fm-3m     5.413 5.413 5.413
Si       Fd-3m     5.434 5.434 5.434
GaP      F-43m     5.439 5.439 5.439
AlN      P6_3mc    3.101 3.101 4.969
SiC      P6_3mc    3.074 3.074 10.063
ZnO      P6_3mc    3.231 3.231 5.201
KTaO3    Pm-3m     3.982 3.982 3.982
TiO2     P4_2/mnm  4.583 4.583 2.951
MgF2     P4_2/mnm  4.595 4.595 3.030
Ge       Fd-3m     5.654 5.654 5.654
GaAs     F-43m     5.649 5.649 5.649
LaAlO3   R-3c      5.351 5.351 13.075
LiF      Fm-3m     3.977 3.977 3.977
```

Those substrates' conventional cells, in Å, as relaxed in the learned potential:
```
LaAlO3   R-3c      5.341 5.341 13.046
AlN      P6_3mc    3.102 3.102 4.968
SiC      P6_3mc    3.071 3.071 10.055
Al2O3    R-3c      4.743 4.743 12.946
MgO      Fm-3m     4.185 4.185 4.185
```
